# The electronic properties of each polymorph of Y2Si3Se3F30

The nominal charges in Y2Si3Se3F30 are Y +3, Si +4, Se +4 and F -1. A search with a learned interatomic potential found its low states, of which a few were chosen to stand for the rest. The states were relaxed in DFT (VASP 6.6.1, r²SCAN+rVV10, PAW, a cutoff of 600 eV, no spin-orbit coupling and no U), keeping their symmetry. They were picked by the potential's energies, as the lowest states of the close polymorphs and of some unlike ones, with samples of the orderings, so some low states are left out. The relaxations used a coarser k-mesh than the final energies and bands. A structure is given by its space group, its conventional cell in Å and degrees, and one atom of each site, with its Wyckoff position and fractional coordinates. Wave vectors and meshes refer to the primitive cell that was calculated, which isn't always the one printed. An atom's neighbours are those within 1.2 times the distance of its nearest, with each distance scaled by the two atoms' covalent radii, and any within the sum of those radii.

The states, with their space group (at a looser tolerance than in the listed structures), their energy in meV per atom above the lowest in DFT and in the learned potential, their volume in Å³/atom, and their r²SCAN+rVV10 gap in eV:
F2-1 (one ordering of polymorph F2), P1: 0.0, +1.7, 14.14, 5.53 (10.08 in the hybrid)
F1-SQS (a special quasirandom structure of polymorph F1), P1: +2.3, 0.0, 14.06, 5.60 (10.07 in the hybrid)
F1-1 (one ordering of polymorph F1), P1: +2.4, 0.0, 14.13, 5.60 (10.06 in the hybrid)
S73 (an ordered state), P1: +4.5, +3.8, 13.95, 5.75 (10.33 in the hybrid)
F2-2 (an ordering of polymorph F2), P1: +4.7, +6.3, 14.00, 5.58 (10.17 in the hybrid)
F3-1 (one ordering of polymorph F3), P1: +4.9, +2.5, 14.19, 5.69 (10.24 in the hybrid)
F3-2 (an ordering of polymorph F3), P1: +4.9, +2.5, 14.20, 5.69 (10.24 in the hybrid)
S101 (an ordered state), P1: +8.2, +4.1, 15.00, 5.73 (10.42 in the hybrid)
S95 (an ordered state), P1: +8.7, +4.0, 15.36, 5.73 (10.38 in the hybrid)
S99 (an ordered state), P1: +9.0, +4.1, 15.28, 5.59 (10.26 in the hybrid)
S110 (an ordered state), P1: +9.0, +4.5, 15.43, 5.70 (10.36 in the hybrid)
F1-2 (an ordering of polymorph F1), P1: +10.1, +6.2, 14.72, 5.62 (10.08 in the hybrid)
S843 (an ordered state), P1: +19.2, +19.1, 13.82, 4.79 (9.19 in the hybrid)
S597 (an ordered state), P1: +19.3, +13.1, 18.04, 5.27 (9.71 in the hybrid)
S838 (an ordered state), P1: +25.6, +19.0, 14.44, 5.27 (9.65 in the hybrid)
S827 (an ordered state), P1: +26.7, +18.9, 14.78, 5.39 (9.85 in the hybrid)
S995 (an ordered state), P1: +28.2, +22.3, 14.42, 5.33 (9.77 in the hybrid)
S987 (an ordered state), P1: +28.9, +22.2, 14.65, 5.34 (9.76 in the hybrid)
S1001 (an ordered state), P1: +30.6, +22.4, 15.30, 5.17 (9.53 in the hybrid)
S1065 (an ordered state), P1: +31.3, +23.8, 14.88, 5.34 (9.91 in the hybrid)
S1063 (an ordered state), P1: +31.4, +23.7, 14.82, 5.34 (9.90 in the hybrid)
S1180 (an ordered state), P1: +33.1, +25.9, 14.79, 5.11 (9.64 in the hybrid)
S1395 (an ordered state), P1: +36.0, +30.1, 14.54, 5.45 (9.97 in the hybrid)
The hybrid's share of exact exchange is 1/ε∞. For F1-1, F1-SQS, F3-2, F3-1, S73, F1-2, S597, S827, S838, S843, S987, S1065, S1180, S1395, S1063, S995, S1001, S95, S99, S101 and S110 it was taken from another low structure's ε∞. Any other ordering takes its framework's.

The polymorphs in DFT, with the static energy of the lowest state calculated for each, in meV per atom above the lowest of all and then against the competing mixture:
F2: 0.0, +21.8
F1: +2.3, +24.1
S73: +4.5, +26.3
F3: +4.9, +26.7
S101: +8.2, +30.0
S95: +8.7, +30.5
S99: +9.0, +30.8
S110: +9.0, +30.8
S843: +19.2, +41.0
S597: +19.3, +41.1
S838: +25.6, +47.4
S827: +26.7, +48.5
S995: +28.2, +50.0
S987: +28.9, +50.7
S1001: +30.6, +52.4
S1065: +31.3, +53.0
S1063: +31.4, +53.2
S1180: +33.1, +54.9
S1395: +36.0, +57.7
Of the potential's leading polymorphs, S124 and S143 have no DFT result.
In static DFT Y2Si3Se3F30 lies 21.8 meV/atom above SeF4, YSiF7 and SiF4, which are DFT's lowest mixture of the solids that the potential put in a mixture at any temperature. With the potential's free energies shifted by DFT, the lowest polymorph with DFT and its free energy above the products in meV per atom are F2 at +22.7 at 100 K, F2 at +25.6 at 300 K, F2 at +50.8 at 450 K, S838 at +90.2 at 600 K and S838 at +155.7 at 900 K. On that basis, at 100 K Y2Si3Se3F30 is unstable, and would split into SeF4, SiF4 and YSiF7; at 300 K it is unstable, and would split into SeF4, YSiF7 and SiF4 gas; at 450, 600 and 900 K it is unstable, and would split into YF3, SeF4 gas and SiF4 gas.

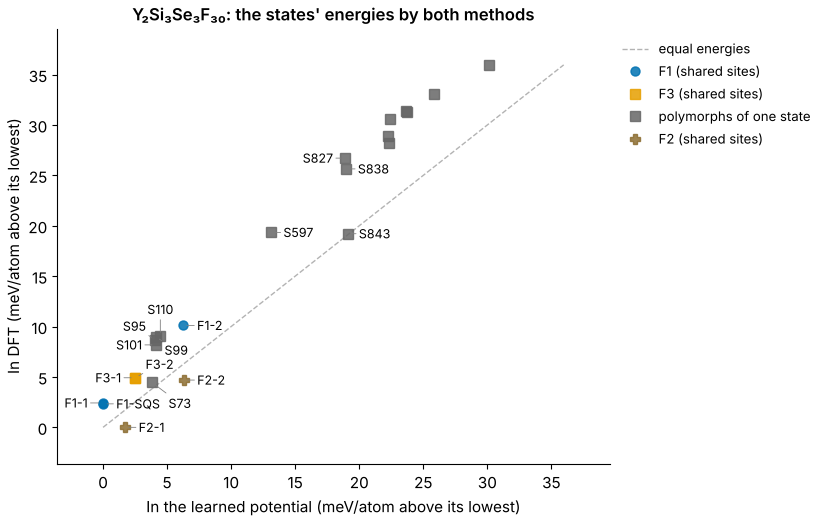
The static energies of the 23 states relaxed in r²SCAN+rVV10 against the learned potential's, by polymorph. DFT puts F2-1 lowest, and the potential's lowest of these, F1-SQS, 2.3 meV/atom above it. After a common shift the two differ by 2.9 meV/atom, as a root mean square.

## Each polymorph's properties

Each polymorph has its own properties, averaged over its own orderings and no others. An ordering's share is the potential's, for all the orderings that it stands for, times the Boltzmann factor of what DFT changes in the energy of its cell. Where one ordering's DFT energy is rough, its polymorph keeps the potential's shares, and DFT moves no weight. An error of 1 meV per atom in a large cell is several kT, so DFT's shares can fall on one ordering by chance, and the average under the potential's own shares follows in brackets. The spread is that over the orderings. The polymorphs' properties are for static structures, with no thermal expansion and no shift of the gap by vibrations.

Polymorph F2 at 100 K: F2-1 100%. That is 1.0 effective orderings, and the weights are the potential's.
volume: 14.14 Å³/atom
r²SCAN+rVV10 gap: 5.525 eV
r²SCAN+rVV10 direct gap: 5.537 eV
gap in the hybrid: 10.081 eV
mean inverse hole mass: 0.02 per electron mass
mean inverse electron mass: 0.07 per electron mass
framework's ε∞: 2.06

Polymorph F2 at 200 K: F2-1 100%. That is 1.0 effective orderings, and the weights are the potential's.
volume: 14.14 Å³/atom, spread 0.00 (14.14)
r²SCAN+rVV10 gap: 5.525 eV, spread 0.000 (5.525)
r²SCAN+rVV10 direct gap: 5.537 eV, spread 0.000 (5.537)
gap in the hybrid: 10.081 eV, spread 0.000 (10.081)
mean inverse hole mass: 0.02 per electron mass, spread 0.00 (0.02)
mean inverse electron mass: 0.07 per electron mass, spread 0.00 (0.07)
framework's ε∞: 2.06

Polymorph F2 at 300 K: F2-1 100%. That is 1.0 effective orderings, and the weights are the potential's.
volume: 14.14 Å³/atom, spread 0.00 (14.14)
r²SCAN+rVV10 gap: 5.525 eV, spread 0.001 (5.525)
r²SCAN+rVV10 direct gap: 5.537 eV, spread 0.002 (5.537)
gap in the hybrid: 10.081 eV, spread 0.002 (10.081)
mean inverse hole mass: 0.02 per electron mass, spread 0.00 (0.02)
mean inverse electron mass: 0.07 per electron mass, spread 0.00 (0.07)
framework's ε∞: 2.06

Polymorph F2 at 450 K: F2-1 99%. That is 1.0 effective orderings, and DFT moved under 0.05% of the weight.
volume: 14.14 Å³/atom, spread 0.01 (14.14)
r²SCAN+rVV10 gap: 5.526 eV, spread 0.005 (5.526)
r²SCAN+rVV10 direct gap: 5.537 eV, spread 0.006 (5.537)
gap in the hybrid: 10.081 eV, spread 0.008 (10.081)
mean inverse hole mass: 0.02 per electron mass, spread 0.01 (0.02)
mean inverse electron mass: 0.07 per electron mass, spread 0.00 (0.07)
framework's ε∞: 2.06

Polymorph F2 at 600 K: F2-1 97%, F2-2 3.2%. That is 1.1 effective orderings, and DFT moved 0.1% of the weight.
volume: 14.14 Å³/atom, spread 0.03 (14.14)
r²SCAN+rVV10 gap: 5.527 eV, spread 0.009 (5.527)
r²SCAN+rVV10 direct gap: 5.539 eV, spread 0.013 (5.539)
gap in the hybrid: 10.084 eV, spread 0.016 (10.084)
mean inverse hole mass: 0.03 per electron mass, spread 0.02 (0.03)
mean inverse electron mass: 0.07 per electron mass, spread 0.01 (0.07)
framework's ε∞: 2.06

Polymorph F2 at 750 K: F2-1 93%, F2-2 7.2%. That is 1.1 effective orderings, and DFT moved 0.1% of the weight.
volume: 14.13 Å³/atom, spread 0.04 (14.13)
r²SCAN+rVV10 gap: 5.529 eV, spread 0.014 (5.529)
r²SCAN+rVV10 direct gap: 5.542 eV, spread 0.018 (5.542)
gap in the hybrid: 10.087 eV, spread 0.023 (10.087)
mean inverse hole mass: 0.03 per electron mass, spread 0.02 (0.03)
mean inverse electron mass: 0.07 per electron mass, spread 0.01 (0.07)
framework's ε∞: 2.06

Polymorph F2 at 900 K: F2-1 88%, F2-2 12%. That is 1.3 effective orderings, and DFT moved 0.2% of the weight.
volume: 14.13 Å³/atom, spread 0.05 (14.13)
r²SCAN+rVV10 gap: 5.532 eV, spread 0.017 (5.532)
r²SCAN+rVV10 direct gap: 5.545 eV, spread 0.023 (5.545)
gap in the hybrid: 10.091 eV, spread 0.029 (10.092)
mean inverse hole mass: 0.03 per electron mass, spread 0.03 (0.03)
mean inverse electron mass: 0.07 per electron mass, spread 0.01 (0.07)
framework's ε∞: 2.06

Polymorph F2 at 1050 K: F2-1 83%, F2-2 17%. That is 1.4 effective orderings, and DFT moved 0.2% of the weight.
volume: 14.12 Å³/atom, spread 0.06 (14.12)
r²SCAN+rVV10 gap: 5.535 eV, spread 0.020 (5.535)
r²SCAN+rVV10 direct gap: 5.549 eV, spread 0.027 (5.549)
gap in the hybrid: 10.096 eV, spread 0.034 (10.096)
mean inverse hole mass: 0.04 per electron mass, spread 0.03 (0.04)
mean inverse electron mass: 0.07 per electron mass, spread 0.01 (0.07)
framework's ε∞: 2.06

Polymorph F2 at 1200 K: F2-1 78%, F2-2 22%. That is 1.5 effective orderings, and DFT moved 0.2% of the weight.
volume: 14.11 Å³/atom, spread 0.06 (14.11)
r²SCAN+rVV10 gap: 5.537 eV, spread 0.022 (5.537)
r²SCAN+rVV10 direct gap: 5.552 eV, spread 0.029 (5.553)
gap in the hybrid: 10.101 eV, spread 0.037 (10.101)
mean inverse hole mass: 0.04 per electron mass, spread 0.04 (0.04)
mean inverse electron mass: 0.07 per electron mass, spread 0.01 (0.07)
framework's ε∞: 2.06

Polymorph F2 at 1500 K: F2-1 69%, F2-2 31%. That is 1.8 effective orderings, and DFT moved 0.2% of the weight.
volume: 14.10 Å³/atom, spread 0.07 (14.10)
r²SCAN+rVV10 gap: 5.542 eV, spread 0.025 (5.542)
r²SCAN+rVV10 direct gap: 5.559 eV, spread 0.033 (5.559)
gap in the hybrid: 10.108 eV, spread 0.042 (10.109)
mean inverse hole mass: 0.05 per electron mass, spread 0.04 (0.05)
mean inverse electron mass: 0.08 per electron mass, spread 0.01 (0.08)
framework's ε∞: 2.06

Polymorph F2 at 1800 K: F2-1 62%, F2-2 38%. That is 1.9 effective orderings, and DFT moved 0.2% of the weight.
volume: 14.09 Å³/atom, spread 0.07 (14.09)
r²SCAN+rVV10 gap: 5.545 eV, spread 0.026 (5.546)
r²SCAN+rVV10 direct gap: 5.564 eV, spread 0.034 (5.564)
gap in the hybrid: 10.115 eV, spread 0.044 (10.115)
mean inverse hole mass: 0.06 per electron mass, spread 0.04 (0.06)
mean inverse electron mass: 0.08 per electron mass, spread 0.02 (0.08)
framework's ε∞: 2.06

Polymorph F1 at 100 K: F1-1 100%. That is 1.0 effective orderings, and the weights are the potential's.
volume: 14.13 Å³/atom
r²SCAN+rVV10 gap: 5.603 eV
r²SCAN+rVV10 direct gap: 5.609 eV
gap in the hybrid: 10.061 eV
mean inverse hole mass: 0.31 per electron mass
mean inverse electron mass: 0.11 per electron mass

Polymorph F1 at 200 K: F1-1 100%. That is 1.0 effective orderings, and the weights are the potential's.
volume: 14.13 Å³/atom
r²SCAN+rVV10 gap: 5.603 eV
r²SCAN+rVV10 direct gap: 5.609 eV
gap in the hybrid: 10.061 eV
mean inverse hole mass: 0.31 per electron mass
mean inverse electron mass: 0.11 per electron mass

Polymorph F1 at 300 K: F1-1 100%. That is 1.0 effective orderings, and the weights are the potential's.
volume: 14.13 Å³/atom, spread 0.00 (14.13)
r²SCAN+rVV10 gap: 5.603 eV
r²SCAN+rVV10 direct gap: 5.609 eV, spread 0.000 (5.609)
gap in the hybrid: 10.061 eV
mean inverse hole mass: 0.31 per electron mass, spread 0.00 (0.31)
mean inverse electron mass: 0.11 per electron mass

Polymorph F1 at 450 K: F1-1 100%. That is 1.0 effective orderings, and DFT moved 0.1% of the weight.
volume: 14.13 Å³/atom, spread 0.01 (14.13)
r²SCAN+rVV10 gap: 5.603 eV, spread 0.000 (5.603)
r²SCAN+rVV10 direct gap: 5.609 eV, spread 0.001 (5.609)
gap in the hybrid: 10.061 eV, spread 0.000 (10.061)
mean inverse hole mass: 0.31 per electron mass, spread 0.00 (0.31)
mean inverse electron mass: 0.11 per electron mass, spread 0.00 (0.11)

Polymorph F1 at 600 K: F1-1 100%. That is 1.0 effective orderings, and DFT moved 0.5% of the weight.
volume: 14.13 Å³/atom, spread 0.03 (14.14)
r²SCAN+rVV10 gap: 5.603 eV, spread 0.001 (5.603)
r²SCAN+rVV10 direct gap: 5.609 eV, spread 0.002 (5.609)
gap in the hybrid: 10.061 eV, spread 0.001 (10.062)
mean inverse hole mass: 0.31 per electron mass, spread 0.00 (0.31)
mean inverse electron mass: 0.11 per electron mass, spread 0.00 (0.11)

Polymorph F1 at 750 K: F1-1 99%. That is 1.0 effective orderings, and DFT moved 1.3% of the weight.
volume: 14.14 Å³/atom, spread 0.06 (14.14)
r²SCAN+rVV10 gap: 5.603 eV, spread 0.002 (5.604)
r²SCAN+rVV10 direct gap: 5.609 eV, spread 0.004 (5.610)
gap in the hybrid: 10.062 eV, spread 0.002 (10.062)
mean inverse hole mass: 0.31 per electron mass, spread 0.00 (0.31)
mean inverse electron mass: 0.11 per electron mass, spread 0.00 (0.11)

Polymorph F1 at 900 K: F1-1 98%, F1-2 2.3%. That is 1.1 effective orderings, and DFT moved 2.3% of the weight.
volume: 14.14 Å³/atom, spread 0.09 (14.16)
r²SCAN+rVV10 gap: 5.604 eV, spread 0.003 (5.604)
r²SCAN+rVV10 direct gap: 5.610 eV, spread 0.006 (5.611)
gap in the hybrid: 10.062 eV, spread 0.003 (10.062)
mean inverse hole mass: 0.31 per electron mass, spread 0.00 (0.31)
mean inverse electron mass: 0.11 per electron mass, spread 0.00 (0.11)

Polymorph F1 at 1050 K: F1-1 96%, F1-2 4.2%. That is 1.1 effective orderings, and DFT moved 3.4% of the weight.
volume: 14.16 Å³/atom, spread 0.12 (14.18)
r²SCAN+rVV10 gap: 5.604 eV, spread 0.004 (5.604)
r²SCAN+rVV10 direct gap: 5.611 eV, spread 0.009 (5.612)
gap in the hybrid: 10.062 eV, spread 0.004 (10.063)
mean inverse hole mass: 0.31 per electron mass, spread 0.01 (0.31)
mean inverse electron mass: 0.11 per electron mass, spread 0.00 (0.11)

Polymorph F1 at 1200 K: F1-1 93%, F1-2 6.7%. That is 1.1 effective orderings, and DFT moved 4.3% of the weight.
volume: 14.17 Å³/atom, spread 0.15 (14.20)
r²SCAN+rVV10 gap: 5.604 eV, spread 0.005 (5.605)
r²SCAN+rVV10 direct gap: 5.612 eV, spread 0.011 (5.614)
gap in the hybrid: 10.063 eV, spread 0.004 (10.063)
mean inverse hole mass: 0.31 per electron mass, spread 0.01 (0.30)
mean inverse electron mass: 0.11 per electron mass, spread 0.00 (0.11)

Polymorph F1 at 1500 K: F1-1 88%, F1-2 12%. That is 1.3 effective orderings, and DFT moved 5.5% of the weight.
volume: 14.20 Å³/atom, spread 0.20 (14.24)
r²SCAN+rVV10 gap: 5.606 eV, spread 0.007 (5.607)
r²SCAN+rVV10 direct gap: 5.614 eV, spread 0.014 (5.617)
gap in the hybrid: 10.064 eV, spread 0.006 (10.065)
mean inverse hole mass: 0.30 per electron mass, spread 0.01 (0.30)
mean inverse electron mass: 0.11 per electron mass, spread 0.00 (0.11)

Polymorph F1 at 1800 K: F1-1 82%, F1-2 18%. That is 1.4 effective orderings, and DFT moved 6.0% of the weight.
volume: 14.24 Å³/atom, spread 0.23 (14.28)
r²SCAN+rVV10 gap: 5.607 eV, spread 0.008 (5.608)
r²SCAN+rVV10 direct gap: 5.617 eV, spread 0.017 (5.619)
gap in the hybrid: 10.065 eV, spread 0.007 (10.066)
mean inverse hole mass: 0.30 per electron mass, spread 0.01 (0.30)
mean inverse electron mass: 0.11 per electron mass, spread 0.00 (0.10)

Polymorph S73, which is taken as one ordered structure:
volume: 13.95 Å³/atom
r²SCAN+rVV10 gap: 5.755 eV
r²SCAN+rVV10 direct gap: 5.771 eV
gap in the hybrid: 10.333 eV
mean inverse hole mass: 0.02 per electron mass
mean inverse electron mass: 0.13 per electron mass

Polymorph F3 at 100 K: F3-2 100%. That is 1.0 effective orderings, and the weights are the potential's.
volume: 14.20 Å³/atom
r²SCAN+rVV10 gap: 5.689 eV
r²SCAN+rVV10 direct gap: 5.733 eV
gap in the hybrid: 10.240 eV
mean inverse hole mass: 0.14 per electron mass
mean inverse electron mass: 0.04 per electron mass

Polymorph F3 at 200 K: F3-2 100%. That is 1.0 effective orderings, and the weights are the potential's.
volume: 14.20 Å³/atom
r²SCAN+rVV10 gap: 5.689 eV
r²SCAN+rVV10 direct gap: 5.733 eV
gap in the hybrid: 10.240 eV
mean inverse hole mass: 0.14 per electron mass
mean inverse electron mass: 0.04 per electron mass

Polymorph F3 at 300 K: F3-2 100%. That is 1.0 effective orderings, and the weights are the potential's.
volume: 14.20 Å³/atom, spread 0.00 (14.20)
r²SCAN+rVV10 gap: 5.689 eV
r²SCAN+rVV10 direct gap: 5.733 eV
gap in the hybrid: 10.240 eV
mean inverse hole mass: 0.14 per electron mass, spread 0.00 (0.14)
mean inverse electron mass: 0.04 per electron mass

Polymorph F3 at 450 K: F3-2 100%. That is 1.0 effective orderings, and the weights are the potential's.
volume: 14.20 Å³/atom, spread 0.00 (14.20)
r²SCAN+rVV10 gap: 5.689 eV, spread 0.000 (5.689)
r²SCAN+rVV10 direct gap: 5.733 eV
gap in the hybrid: 10.240 eV, spread 0.000 (10.240)
mean inverse hole mass: 0.14 per electron mass, spread 0.00 (0.14)
mean inverse electron mass: 0.04 per electron mass, spread 0.00 (0.04)

Polymorph F3 at 600 K: F3-2 99%, F3-1 1.2%. That is 1.0 effective orderings, and DFT moved under 0.05% of the weight.
volume: 14.20 Å³/atom, spread 0.00 (14.20)
r²SCAN+rVV10 gap: 5.689 eV, spread 0.000 (5.689)
r²SCAN+rVV10 direct gap: 5.733 eV, spread 0.000 (5.733)
gap in the hybrid: 10.240 eV, spread 0.000 (10.240)
mean inverse hole mass: 0.14 per electron mass, spread 0.00 (0.14)
mean inverse electron mass: 0.04 per electron mass, spread 0.00 (0.04)

Polymorph F3 at 750 K: F3-2 97%, F3-1 2.9%. That is 1.1 effective orderings, and DFT moved under 0.05% of the weight.
volume: 14.20 Å³/atom, spread 0.00 (14.20)
r²SCAN+rVV10 gap: 5.689 eV, spread 0.000 (5.689)
r²SCAN+rVV10 direct gap: 5.733 eV, spread 0.000 (5.733)
gap in the hybrid: 10.240 eV, spread 0.000 (10.240)
mean inverse hole mass: 0.14 per electron mass, spread 0.00 (0.14)
mean inverse electron mass: 0.04 per electron mass, spread 0.00 (0.04)

Polymorph F3 at 900 K: F3-2 95%, F3-1 5.1%. That is 1.1 effective orderings, and DFT moved under 0.05% of the weight.
volume: 14.20 Å³/atom, spread 0.00 (14.20)
r²SCAN+rVV10 gap: 5.689 eV, spread 0.000 (5.689)
r²SCAN+rVV10 direct gap: 5.733 eV, spread 0.000 (5.733)
gap in the hybrid: 10.240 eV, spread 0.000 (10.240)
mean inverse hole mass: 0.14 per electron mass, spread 0.00 (0.14)
mean inverse electron mass: 0.04 per electron mass, spread 0.00 (0.04)

Polymorph F3 at 1050 K: F3-2 92%, F3-1 7.6%. That is 1.2 effective orderings, and DFT moved under 0.05% of the weight.
volume: 14.20 Å³/atom, spread 0.00 (14.20)
r²SCAN+rVV10 gap: 5.689 eV, spread 0.000 (5.689)
r²SCAN+rVV10 direct gap: 5.733 eV, spread 0.000 (5.733)
gap in the hybrid: 10.240 eV, spread 0.000 (10.240)
mean inverse hole mass: 0.14 per electron mass, spread 0.00 (0.14)
mean inverse electron mass: 0.04 per electron mass, spread 0.00 (0.04)

Polymorph F3 at 1200 K: F3-2 90%, F3-1 10%. That is 1.2 effective orderings, and DFT moved under 0.05% of the weight.
volume: 14.20 Å³/atom, spread 0.00 (14.20)
r²SCAN+rVV10 gap: 5.689 eV, spread 0.000 (5.689)
r²SCAN+rVV10 direct gap: 5.733 eV, spread 0.000 (5.733)
gap in the hybrid: 10.240 eV, spread 0.001 (10.240)
mean inverse hole mass: 0.14 per electron mass, spread 0.00 (0.14)
mean inverse electron mass: 0.04 per electron mass, spread 0.00 (0.04)

Polymorph F3 at 1500 K: F3-2 85%, F3-1 15%. That is 1.4 effective orderings, and DFT moved 0.1% of the weight.
volume: 14.20 Å³/atom, spread 0.00 (14.20)
r²SCAN+rVV10 gap: 5.689 eV, spread 0.001 (5.689)
r²SCAN+rVV10 direct gap: 5.733 eV, spread 0.000 (5.733)
gap in the hybrid: 10.240 eV, spread 0.001 (10.240)
mean inverse hole mass: 0.14 per electron mass, spread 0.00 (0.14)
mean inverse electron mass: 0.04 per electron mass, spread 0.00 (0.04)

Polymorph F3 at 1800 K: F3-2 80%, F3-1 20%. That is 1.5 effective orderings, and DFT moved 0.1% of the weight.
volume: 14.20 Å³/atom, spread 0.00 (14.20)
r²SCAN+rVV10 gap: 5.688 eV, spread 0.001 (5.688)
r²SCAN+rVV10 direct gap: 5.733 eV, spread 0.000 (5.733)
gap in the hybrid: 10.240 eV, spread 0.001 (10.240)
mean inverse hole mass: 0.14 per electron mass, spread 0.00 (0.14)
mean inverse electron mass: 0.04 per electron mass, spread 0.00 (0.04)

Polymorph S101, which is taken as one ordered structure:
volume: 15.00 Å³/atom
r²SCAN+rVV10 gap: 5.731 eV
r²SCAN+rVV10 direct gap: 5.731 eV
gap in the hybrid: 10.422 eV
mean inverse hole mass: 0.16 per electron mass
mean inverse electron mass: 0.03 per electron mass

Polymorph S95, which is taken as one ordered structure:
volume: 15.36 Å³/atom
r²SCAN+rVV10 gap: 5.726 eV
r²SCAN+rVV10 direct gap: 5.740 eV
gap in the hybrid: 10.384 eV
mean inverse hole mass: 0.08 per electron mass
mean inverse electron mass: 0.08 per electron mass

Polymorph S99, which is taken as one ordered structure:
volume: 15.28 Å³/atom
r²SCAN+rVV10 gap: 5.587 eV
r²SCAN+rVV10 direct gap: 5.587 eV
gap in the hybrid: 10.259 eV
mean inverse hole mass: 0.08 per electron mass
mean inverse electron mass: 0.01 per electron mass

Polymorph S110, which is taken as one ordered structure:
volume: 15.43 Å³/atom
r²SCAN+rVV10 gap: 5.699 eV
r²SCAN+rVV10 direct gap: 5.707 eV
gap in the hybrid: 10.357 eV
mean inverse hole mass: 0.09 per electron mass
mean inverse electron mass: 0.04 per electron mass

Polymorph S843, which is taken as one ordered structure:
volume: 13.82 Å³/atom
r²SCAN+rVV10 gap: 4.791 eV
r²SCAN+rVV10 direct gap: 4.923 eV
gap in the hybrid: 9.190 eV
mean inverse hole mass: 0.17 per electron mass
mean inverse electron mass: 0.12 per electron mass

Polymorph S597, which is taken as one ordered structure:
volume: 18.04 Å³/atom
r²SCAN+rVV10 gap: 5.271 eV
r²SCAN+rVV10 direct gap: 5.360 eV
gap in the hybrid: 9.709 eV
mean inverse hole mass: 0.15 per electron mass
mean inverse electron mass: 0.09 per electron mass

Polymorph S838, which is taken as one ordered structure:
volume: 14.44 Å³/atom
r²SCAN+rVV10 gap: 5.269 eV
r²SCAN+rVV10 direct gap: 5.269 eV
gap in the hybrid: 9.650 eV
mean inverse hole mass: 0.21 per electron mass
mean inverse electron mass: 0.03 per electron mass

Polymorph S827, which is taken as one ordered structure:
volume: 14.78 Å³/atom
r²SCAN+rVV10 gap: 5.393 eV
r²SCAN+rVV10 direct gap: 5.393 eV
gap in the hybrid: 9.846 eV
mean inverse hole mass: 0.18 per electron mass
mean inverse electron mass: 0.06 per electron mass

Polymorph S995, which is taken as one ordered structure:
volume: 14.42 Å³/atom
r²SCAN+rVV10 gap: 5.332 eV
r²SCAN+rVV10 direct gap: 5.350 eV
gap in the hybrid: 9.765 eV
mean inverse hole mass: 0.21 per electron mass
mean inverse electron mass: 0.06 per electron mass

Polymorph S987, which is taken as one ordered structure:
volume: 14.65 Å³/atom
r²SCAN+rVV10 gap: 5.341 eV
r²SCAN+rVV10 direct gap: 5.372 eV
gap in the hybrid: 9.761 eV
mean inverse hole mass: 0.21 per electron mass
mean inverse electron mass: 0.06 per electron mass

Polymorph S1001, which is taken as one ordered structure:
volume: 15.30 Å³/atom
r²SCAN+rVV10 gap: 5.170 eV
r²SCAN+rVV10 direct gap: 5.182 eV
gap in the hybrid: 9.529 eV
mean inverse hole mass: 0.16 per electron mass
mean inverse electron mass: 0.16 per electron mass

Polymorph S1065, which is taken as one ordered structure:
volume: 14.88 Å³/atom
r²SCAN+rVV10 gap: 5.338 eV
r²SCAN+rVV10 direct gap: 5.433 eV
gap in the hybrid: 9.911 eV
mean inverse hole mass: 0.09 per electron mass
mean inverse electron mass: 0.15 per electron mass

Polymorph S1063, which is taken as one ordered structure:
volume: 14.82 Å³/atom
r²SCAN+rVV10 gap: 5.339 eV
r²SCAN+rVV10 direct gap: 5.339 eV
gap in the hybrid: 9.898 eV
mean inverse hole mass: 0.10 per electron mass
mean inverse electron mass: 0.10 per electron mass

Polymorph S1180, which is taken as one ordered structure:
volume: 14.79 Å³/atom
r²SCAN+rVV10 gap: 5.113 eV
r²SCAN+rVV10 direct gap: 5.174 eV
gap in the hybrid: 9.643 eV
mean inverse hole mass: 0.08 per electron mass
mean inverse electron mass: 0.05 per electron mass

Polymorph S1395, which is taken as one ordered structure:
volume: 14.54 Å³/atom
r²SCAN+rVV10 gap: 5.455 eV
r²SCAN+rVV10 direct gap: 5.455 eV
gap in the hybrid: 9.972 eV
mean inverse hole mass: 0.05 per electron mass
mean inverse electron mass: 0.09 per electron mass

The average r²SCAN+rVV10 gap of polymorph F1 at 900 K, as each ordering's share times its value:
F1-1: 0.9772 × 5.603 = 5.4753
F1-2: 0.0228 × 5.623 = 0.1282
The sum is 5.6034 over shares of 1.0000, which gives 5.603 eV.

The average r²SCAN+rVV10 gap of polymorph F3 at 900 K, as each ordering's share times its value:
F3-2: 0.9491 × 5.689 = 5.3991
F3-1: 0.0509 × 5.687 = 0.2897
The sum is 5.6889 over shares of 1.0000, which gives 5.689 eV.

The average r²SCAN+rVV10 gap of polymorph F2 at 300 K, as each ordering's share times its value:
F2-1: 0.9995 × 5.525 = 5.5226
F2-2: 0.0005 × 5.578 = 0.0030
The sum is 5.5256 over shares of 1.0000, which gives 5.525 eV.

The average r²SCAN+rVV10 gap of polymorph F2 at 900 K, as each ordering's share times its value:
F2-1: 0.8785 × 5.525 = 4.8541
F2-2: 0.1215 × 5.578 = 0.6778
The sum is 5.5318 over shares of 1.0000, which gives 5.532 eV.

The mean density of states of polymorph F1 at 300 K, per eV and atom, every 0.2 eV from -8 eV, with each ordering's valence top or Fermi level at 0:
0.00 0.00 0.00 0.02 0.18 0.29 0.04 0.05 0.41 0.40 0.55 0.36 0.17 0.61 0.58 0.42 0.44 0.59 0.41 0.03 0.25 0.70 1.07 1.07 0.95 1.01 0.98 0.90 0.96 1.08 1.05 1.65 1.49 1.26 0.96 0.86 0.82 0.56 0.29 0.16 0.09 0.01 0.00 0.00 0.00 0.00 0.00 0.00 0.00 0.00 0.00 0.00 0.00 0.00 0.00 0.00 0.00 0.00 0.00 0.00 0.00 0.00 0.00 0.00 0.00 0.00 0.00 0.02 0.26 0.27 0.20

The mean density of states of polymorph F1 at 900 K, per eV and atom, every 0.2 eV from -8 eV, with each ordering's valence top or Fermi level at 0:
0.00 0.00 0.00 0.02 0.18 0.29 0.05 0.05 0.40 0.40 0.55 0.36 0.17 0.61 0.58 0.42 0.44 0.59 0.41 0.03 0.24 0.70 1.07 1.07 0.95 1.01 0.98 0.90 0.96 1.08 1.05 1.64 1.49 1.26 0.96 0.86 0.82 0.57 0.29 0.16 0.09 0.01 0.00 0.00 0.00 0.00 0.00 0.00 0.00 0.00 0.00 0.00 0.00 0.00 0.00 0.00 0.00 0.00 0.00 0.00 0.00 0.00 0.00 0.00 0.00 0.00 0.00 0.02 0.26 0.26 0.20

The mean density of states of polymorph F3 at 300 K, per eV and atom, every 0.2 eV from -8 eV, with each ordering's valence top or Fermi level at 0:
0.00 0.00 0.00 0.00 0.00 0.05 0.20 0.24 0.09 0.43 0.55 0.50 0.27 0.18 0.47 0.46 0.39 0.36 0.40 0.73 0.21 0.07 0.71 1.03 1.10 0.95 1.00 0.97 1.05 0.73 0.99 1.27 1.34 1.51 1.43 0.89 0.71 0.78 0.76 0.58 0.28 0.01 0.00 0.00 0.00 0.00 0.00 0.00 0.00 0.00 0.00 0.00 0.00 0.00 0.00 0.00 0.00 0.00 0.00 0.00 0.00 0.00 0.00 0.00 0.00 0.00 0.00 0.00 0.12 0.29 0.34

The mean density of states of polymorph F3 at 900 K, per eV and atom, every 0.2 eV from -8 eV, with each ordering's valence top or Fermi level at 0:
0.00 0.00 0.00 0.00 0.00 0.05 0.20 0.24 0.09 0.43 0.55 0.50 0.27 0.18 0.47 0.46 0.39 0.36 0.40 0.73 0.21 0.07 0.71 1.03 1.10 0.95 1.00 0.97 1.05 0.73 0.99 1.27 1.34 1.51 1.43 0.88 0.71 0.78 0.76 0.58 0.28 0.01 0.00 0.00 0.00 0.00 0.00 0.00 0.00 0.00 0.00 0.00 0.00 0.00 0.00 0.00 0.00 0.00 0.00 0.00 0.00 0.00 0.00 0.00 0.00 0.00 0.00 0.00 0.12 0.29 0.34

The mean density of states of polymorph F2 at 300 K, per eV and atom, every 0.2 eV from -8 eV, with each ordering's valence top or Fermi level at 0:
0.00 0.00 0.00 0.01 0.14 0.49 0.16 0.00 0.12 0.41 0.54 0.43 0.47 0.42 0.61 0.56 0.66 0.44 0.07 0.01 0.39 0.93 1.08 1.11 1.21 0.90 0.70 0.79 1.06 1.30 1.27 1.18 1.19 0.99 0.75 1.18 0.83 0.60 0.37 0.08 0.21 0.02 0.00 0.00 0.00 0.00 0.00 0.00 0.00 0.00 0.00 0.00 0.00 0.00 0.00 0.00 0.00 0.00 0.00 0.00 0.00 0.00 0.00 0.00 0.00 0.00 0.00 0.08 0.40 0.27 0.04

The mean density of states of polymorph F2 at 900 K, per eV and atom, every 0.2 eV from -8 eV, with each ordering's valence top or Fermi level at 0:
0.00 0.00 0.00 0.01 0.14 0.48 0.16 0.00 0.11 0.39 0.54 0.45 0.46 0.43 0.61 0.55 0.66 0.46 0.07 0.01 0.38 0.91 1.07 1.11 1.21 0.91 0.70 0.80 1.05 1.30 1.29 1.20 1.18 0.98 0.77 1.17 0.84 0.57 0.37 0.11 0.22 0.02 0.00 0.00 0.00 0.00 0.00 0.00 0.00 0.00 0.00 0.00 0.00 0.00 0.00 0.00 0.00 0.00 0.00 0.00 0.00 0.00 0.00 0.00 0.00 0.00 0.00 0.08 0.38 0.29 0.05

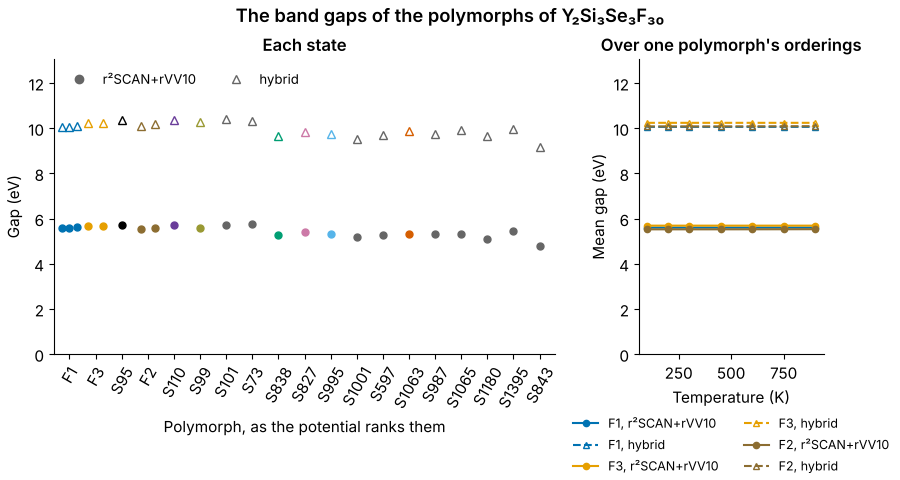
Left, the gaps of each polymorph's states that have DFT, with the hybrid's as triangles; in r²SCAN+rVV10 F1 has 5.60 to 5.62 eV, counting the cell that began quasirandom. Right, each polymorph with shared sites averaged over its own static orderings alone, with their spread shaded. In r²SCAN+rVV10 F1 has 5.60 eV at 300 K and 5.60 at 900 K; F3 has 5.69 eV at 300 K and 5.69 at 900 K; F2 has 5.53 eV at 300 K and 5.53 at 900 K.

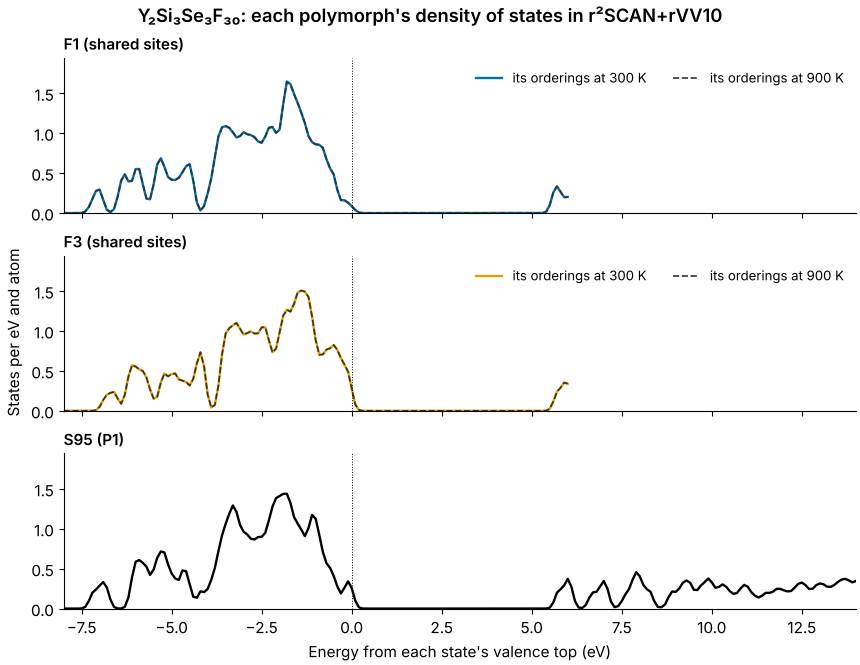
The density of states of F1, F3 and S95, the lowest 3 polymorphs in the potential at 300 K that have DFT. F1 and F3 are each averaged over its own static orderings, as weighted at 300 and 900 K. Each state's valence top is put at 0, and each is smeared by 0.1 eV.

A check of the orderings' shares in the averages from VASP (r2SCAN+rVV10), printed by the script:
polymorph F3:
     state meV/atom  used 300 K  corrected  used 900 K  corrected
      F3-1      4.9       0.000      0.504       0.051      0.500
      F3-2      4.9       1.000      0.496       0.949      0.500
mean gap at 300 K: used 5.689, corrected 5.688 eV
mean volume at 300 K: used 14.199, corrected 14.196 Å³/atom
free energy above the lowest polymorph at 300 K: used 3.0, corrected 2.9 meV/atom
Each ordering's weight goes to the DFT state nearest to it in the potential's energy. The shares used in the other outputs took the states' energies after a further relaxation, which the orderings hadn't had, and so misplace weight. The corrected ones take the search's energies for both.
